# Photoelasticity: Ca2Hf3Se8S24, polymorph S2

The nominal charges in Ca2Hf3Se8S24 are Ca +2, Hf +4, Se +4 and S -2.

The modes are from r²SCAN+rVV10, and the response to a field from r²SCAN, in our DFT code.

A strain changes the refractive indices. The photoelastic tensor p is the slope of the inverse of ε∞ against the strain.

The relaxed cell was strained in each of the six ways, in both senses, with the atoms held at their fractional places. The stress in GPa, positive in tension, and the forces in eV/Å are from r²SCAN+rVV10 on a mesh of 4×4×3 k-points. ε∞ is from r²SCAN on a mesh of 3×3×2. That was only the starting mesh: at a gap of 1.41 eV our DFT code was left to choose the final one, which needn't settle ε∞ itself, and a finer start needn't end on a finer mesh. Shears are engineering strains, and tensors are listed as xx, yy, zz, yz, xz and xy. Our DFT code returned:

```
strain xx +1%
stress 1.0900 0.3988 0.3753 -0.0186 -0.1103 0.0675
ε∞ 5.658943 5.886442 5.787206 0.127898 -0.593111 0.065840
S1 0.18067 0.11667 -0.01967
S2 -0.24227 -0.09656 -0.03717
S3 0.09946 -0.04599 -0.00290
S4 0.26944 -0.06526 -0.00323
S5 -0.12291 0.05568 -0.02266
S6 0.05839 0.00670 0.06347
S7 0.05356 0.01415 0.03278
S8 0.06558 -0.10666 -0.01516
S9 -0.29477 0.00486 0.01409
S10 0.19871 0.02722 -0.09184
S11 -0.11603 0.00106 0.03415
S12 -0.24786 0.02370 0.07680
S13 0.01633 -0.00379 0.04800
S14 0.09280 -0.00562 -0.06115
S15 0.08427 0.05631 0.02763
S16 -0.06421 -0.08508 -0.02406
S17 -0.08152 -0.03764 0.09730
S18 -0.04964 0.02789 -0.02792
S19 0.14460 0.01181 -0.05281
S20 -0.19355 0.05742 -0.00747
S21 -0.10898 -0.01489 0.04272
S22 -0.08133 -0.14191 0.05197
S23 0.01224 0.02393 0.03306
S24 -0.12184 -0.06283 0.06325
Ca1 -0.01965 -0.01151 0.00344
Ca2 0.00145 0.01831 -0.00811
Se1 0.06692 -0.02723 -0.04037
Se2 -0.06457 0.04305 -0.02493
Se3 0.08958 0.04786 -0.05636
Se4 -0.09040 0.00085 -0.05376
Se5 0.10299 0.05406 0.05409
Se6 -0.07477 -0.08301 0.05561
Se7 0.26200 0.05861 -0.03005
Se8 0.06226 0.08886 -0.02315
Hf1 0.10139 0.00160 -0.03261
Hf2 -0.01973 0.05748 -0.03748
Hf3 0.03140 -0.01012 -0.02550

strain xx -1%
stress -1.1670 -0.4261 -0.3955 0.0220 0.1220 -0.0775
ε∞ 5.713338 5.966750 5.875172 0.126212 -0.593677 0.059699
S1 -0.18599 -0.12292 0.02213
S2 0.25830 0.10687 0.03725
S3 -0.10656 0.04880 0.00158
S4 -0.29324 0.06914 0.00425
S5 0.12508 -0.05864 0.02154
S6 -0.05930 -0.00641 -0.06345
S7 -0.05877 -0.01064 -0.03072
S8 -0.06572 0.10924 0.01476
S9 0.32035 -0.00835 -0.01639
S10 -0.21358 -0.02731 0.10375
S11 0.12888 -0.00665 -0.03684
S12 0.26200 -0.02419 -0.08862
S13 -0.02231 0.00400 -0.05120
S14 -0.09414 0.00197 0.06378
S15 -0.08923 -0.06205 -0.02679
S16 0.06460 0.09094 0.02290
S17 0.08532 0.04165 -0.10077
S18 0.04898 -0.02706 0.02839
S19 -0.15084 -0.01314 0.06189
S20 0.20566 -0.05537 0.00494
S21 0.11452 0.01418 -0.04930
S22 0.08332 0.14935 -0.05268
S23 -0.01174 -0.02437 -0.03428
S24 0.13011 0.06245 -0.07011
Ca1 0.02255 0.01256 -0.00547
Ca2 -0.00545 -0.01929 0.00764
Se1 -0.06860 0.02801 0.04207
Se2 0.06610 -0.04470 0.02641
Se3 -0.09363 -0.04835 0.06157
Se4 0.09242 -0.00132 0.05409
Se5 -0.11343 -0.06056 -0.05600
Se6 0.08387 0.09175 -0.05734
Se7 -0.27791 -0.06922 0.02993
Se8 -0.06301 -0.09518 0.02436
Hf1 -0.11030 0.00438 0.03364
Hf2 0.02334 -0.06265 0.04295
Hf3 -0.03163 0.01307 0.03012

strain yy +1%
stress 0.4002 1.2463 0.3267 0.0729 -0.0293 -0.0434
ε∞ 5.655591 5.921079 5.795429 0.127022 -0.594647 0.059390
S1 0.07808 0.09698 0.00784
S2 -0.06587 -0.06174 -0.00389
S3 0.01107 -0.29085 -0.05533
S4 0.02340 -0.16825 -0.00703
S5 -0.06578 0.10694 -0.00255
S6 0.01887 0.09968 0.04134
S7 0.00743 0.12058 0.08620
S8 0.05940 -0.23074 -0.00766
S9 -0.02994 -0.08841 0.00906
S10 0.01667 0.13808 -0.02842
S11 0.00635 -0.17238 -0.01565
S12 -0.04774 0.05232 -0.01778
S13 0.01251 0.15962 0.07745
S14 0.08537 -0.16667 -0.08214
S15 0.06265 0.06032 0.01138
S16 -0.04728 -0.07083 -0.01742
S17 -0.01746 0.00342 0.08281
S18 -0.05640 0.25376 0.00988
S19 0.02794 0.01421 0.03008
S20 -0.10806 0.11427 -0.02206
S21 -0.01676 -0.09363 -0.05031
S22 -0.03415 -0.17966 0.01104
S23 -0.01831 0.12852 0.05023
S24 0.01505 -0.20742 -0.04457
Ca1 -0.00137 0.00142 0.00023
Ca2 -0.01560 -0.00872 -0.00245
Se1 0.07610 -0.13824 -0.02868
Se2 -0.04292 0.12485 0.04252
Se3 -0.00859 0.22954 -0.01726
Se4 -0.09952 0.04155 -0.08403
Se5 0.03109 0.02860 0.04414
Se6 -0.01629 -0.05291 0.05100
Se7 0.08158 -0.05783 -0.01717
Se8 0.03827 0.15698 0.00727
Hf1 0.00026 0.10469 0.03110
Hf2 0.00008 -0.04060 -0.04280
Hf3 0.03985 -0.00744 -0.04640

strain yy -1%
stress -0.4248 -1.3478 -0.3424 -0.0829 0.0314 0.0492
ε∞ 5.716976 5.934550 5.868873 0.127149 -0.592597 0.065787
S1 -0.07870 -0.09862 -0.00830
S2 0.06633 0.06517 0.00542
S3 -0.00745 0.31535 0.06297
S4 -0.02505 0.18618 0.00798
S5 0.06842 -0.11064 -0.00006
S6 -0.02029 -0.11070 -0.03775
S7 -0.00603 -0.13211 -0.09496
S8 -0.05925 0.24430 0.00446
S9 0.03036 0.09444 -0.00914
S10 -0.01198 -0.15373 0.03041
S11 -0.01121 0.19327 0.01841
S12 0.04578 -0.05508 0.01598
S13 -0.01537 -0.17774 -0.08483
S14 -0.09156 0.18363 0.08946
S15 -0.06794 -0.06137 -0.00932
S16 0.05036 0.06813 0.01679
S17 0.01692 -0.00433 -0.08456
S18 0.06191 -0.27781 -0.01608
S19 -0.02656 -0.01175 -0.02870
S20 0.11224 -0.11693 0.02276
S21 0.01473 0.09618 0.05429
S22 0.03230 0.18442 -0.00889
S23 0.02298 -0.14512 -0.05487
S24 -0.01997 0.22136 0.05253
Ca1 0.00144 -0.00269 -0.00321
Ca2 0.01628 0.01278 0.00105
Se1 -0.08370 0.14865 0.02913
Se2 0.04307 -0.12876 -0.04730
Se3 0.01522 -0.25285 0.01575
Se4 0.10813 -0.04843 0.08727
Se5 -0.03409 -0.02946 -0.04579
Se6 0.01859 0.05240 -0.05295
Se7 -0.08408 0.07030 0.01604
Se8 -0.03647 -0.16054 -0.00838
Hf1 0.00517 -0.11501 -0.03443
Hf2 -0.00734 0.04795 0.04890
Hf3 -0.04321 0.00919 0.04989

strain zz +1%
stress 0.3749 0.3252 1.1942 -0.0143 -0.0198 -0.0097
ε∞ 5.666338 5.901900 5.836856 0.132250 -0.592252 0.066123
S1 0.08654 0.02936 0.11192
S2 -0.06441 0.01630 -0.17959
S3 0.02352 -0.03934 -0.06169
S4 0.01126 -0.02186 0.04652
S5 -0.07693 0.06583 -0.07822
S6 0.03674 0.00679 0.20303
S7 0.02026 -0.00138 0.06709
S8 0.00993 -0.04540 -0.09888
S9 -0.02157 -0.00634 0.06780
S10 0.08954 0.03014 -0.09812
S11 -0.01130 -0.00499 0.06166
S12 -0.12253 0.06014 -0.09813
S13 -0.03236 0.03620 0.09252
S14 0.06865 -0.06162 -0.09028
S15 0.00672 0.02333 0.12259
S16 -0.02175 -0.00670 -0.10352
S17 -0.00624 0.03417 0.13418
S18 -0.03501 0.04281 -0.10713
S19 0.09561 0.02331 0.06114
S20 -0.04678 0.00071 -0.14898
S21 -0.08542 -0.12076 -0.09041
S22 0.00037 -0.02714 0.07654
S23 0.04307 -0.04507 0.14417
S24 -0.06871 -0.04395 0.05669
Ca1 -0.01330 0.01501 -0.05568
Ca2 -0.02383 -0.02879 -0.05497
Se1 0.07272 -0.00690 -0.17932
Se2 -0.05166 0.14658 0.05129
Se3 0.06733 0.01144 -0.05285
Se4 -0.06459 -0.01089 -0.14253
Se5 -0.00839 -0.02739 0.20957
Se6 0.01669 -0.05274 0.10395
Se7 0.02330 0.00600 -0.06746
Se8 0.02621 0.04357 0.00306
Hf1 -0.02093 -0.01285 -0.07157
Hf2 0.06929 -0.01830 0.10941
Hf3 0.00796 -0.00930 0.05618

strain zz -1%
stress -0.3959 -0.3440 -1.2993 0.0168 0.0149 0.0098
ε∞ 5.705914 5.951519 5.828451 0.121336 -0.594500 0.059763
S1 -0.08820 -0.02952 -0.11942
S2 0.06971 -0.01807 0.19624
S3 -0.02385 0.03817 0.06624
S4 -0.01146 0.02104 -0.05018
S5 0.08037 -0.06922 0.08218
S6 -0.03705 -0.00770 -0.21959
S7 -0.02266 0.00427 -0.06608
S8 -0.01188 0.04767 0.10684
S9 0.02108 0.00315 -0.07495
S10 -0.09016 -0.03216 0.10148
S11 0.01100 0.00592 -0.06685
S12 0.12630 -0.06618 0.10976
S13 0.03407 -0.03555 -0.09363
S14 -0.06919 0.05981 0.09037
S15 -0.00690 -0.02441 -0.13887
S16 0.02469 0.00704 0.11730
S17 -0.00055 -0.04000 -0.13792
S18 0.03839 -0.03935 0.12633
S19 -0.10238 -0.02665 -0.07779
S20 0.04899 -0.00220 0.16379
S21 0.08781 0.12895 0.09713
S22 -0.00247 0.02757 -0.08659
S23 -0.04873 0.05239 -0.15547
S24 0.07106 0.04310 -0.05953
Ca1 0.01661 -0.01462 0.05889
Ca2 0.02522 0.03266 0.05960
Se1 -0.08030 0.00166 0.20074
Se2 0.05456 -0.15857 -0.05544
Se3 -0.06925 -0.01025 0.05177
Se4 0.06935 0.01660 0.14980
Se5 0.01396 0.03254 -0.23105
Se6 -0.01877 0.05675 -0.10833
Se7 -0.02326 -0.00865 0.07323
Se8 -0.02442 -0.04423 -0.00548
Hf1 0.02301 0.01358 0.07627
Hf2 -0.07407 0.02233 -0.11609
Hf3 -0.01064 0.01214 -0.06470

strain yz +2%
stress -0.0459 0.1410 -0.0545 0.7007 -0.0439 -0.0653
ε∞ 5.705986 5.931933 5.849178 0.149701 -0.606587 0.058067
S1 -0.06415 0.01379 0.09255
S2 -0.03157 -0.02197 -0.00154
S3 -0.00172 -0.13983 -0.10172
S4 0.01948 -0.00658 -0.03114
S5 0.02772 -0.04091 0.17810
S6 -0.06505 0.12616 -0.01643
S7 -0.09343 0.19170 0.02770
S8 0.01291 -0.03765 -0.12743
S9 0.00161 0.02610 -0.01122
S10 -0.02097 -0.05761 0.08342
S11 0.00764 -0.02668 -0.04061
S12 0.02381 -0.06435 0.14450
S13 0.06209 0.19060 0.07552
S14 -0.00332 -0.17964 -0.07088
S15 0.01093 0.03236 0.03501
S16 0.01814 -0.06892 -0.02541
S17 0.06929 0.15551 0.09576
S18 -0.03348 0.04864 0.04649
S19 0.00081 0.02204 0.06167
S20 0.03311 -0.04001 0.06436
S21 -0.02812 -0.09678 -0.13728
S22 0.11043 0.02249 -0.09271
S23 -0.02706 0.12912 -0.11157
S24 0.05181 -0.07625 -0.09713
Ca1 -0.00409 -0.00184 0.01951
Ca2 -0.00900 0.00132 -0.06742
Se1 -0.04941 -0.06070 0.04895
Se2 0.00614 0.08972 0.19723
Se3 0.00185 -0.01099 0.02653
Se4 -0.02255 -0.14635 -0.05636
Se5 0.02748 0.07705 -0.09414
Se6 -0.01890 0.06380 -0.07708
Se7 0.02303 -0.06212 0.01557
Se8 -0.04598 0.05693 0.08041
Hf1 -0.02624 0.01846 -0.06618
Hf2 0.00642 -0.03817 -0.03044
Hf3 0.03033 -0.08844 -0.03657

strain yz -2%
stress 0.0351 -0.1702 0.0074 -0.7069 0.0392 0.0673
ε∞ 5.671253 5.928512 5.823091 0.104305 -0.580925 0.066807
S1 0.05835 -0.01321 -0.09759
S2 0.02756 0.01860 0.00068
S3 0.00248 0.15159 0.10264
S4 -0.01540 0.00389 0.03102
S5 -0.02008 0.03624 -0.17156
S6 0.06252 -0.12936 0.00344
S7 0.09307 -0.19763 -0.03614
S8 -0.01203 0.03940 0.13130
S9 -0.00242 -0.02614 0.00955
S10 0.02379 0.05650 -0.08069
S11 -0.00969 0.02580 0.03895
S12 -0.02180 0.06039 -0.12980
S13 -0.05896 -0.20059 -0.07742
S14 -0.00376 0.18614 0.07865
S15 -0.01233 -0.03184 -0.03884
S16 -0.01780 0.06770 0.02537
S17 -0.07966 -0.16751 -0.10987
S18 0.03632 -0.05494 -0.04772
S19 -0.00081 -0.02285 -0.06563
S20 -0.03544 0.04059 -0.05774
S21 0.02799 0.11324 0.16116
S22 -0.11619 -0.01762 0.09113
S23 0.02511 -0.12587 0.09701
S24 -0.05627 0.08693 0.10104
Ca1 0.00487 0.00481 -0.01734
Ca2 0.00740 0.00130 0.07231
Se1 0.04669 0.06232 -0.04385
Se2 -0.00341 -0.11036 -0.21565
Se3 -0.00019 0.01210 -0.02610
Se4 0.03518 0.15777 0.07054
Se5 -0.02690 -0.07698 0.08753
Se6 0.01777 -0.06158 0.07052
Se7 -0.02246 0.06162 -0.01031
Se8 0.05028 -0.06026 -0.08443
Hf1 0.02887 -0.01526 0.06703
Hf2 -0.00476 0.03938 0.02986
Hf3 -0.02789 0.08569 0.04096

strain xz +2%
stress -0.2518 -0.0671 -0.0651 -0.0382 0.7818 -0.0424
ε∞ 5.656878 5.929401 5.840340 0.120372 -0.582361 0.062697
S1 -0.04725 -0.05138 0.17888
S2 -0.09208 -0.03688 -0.12046
S3 -0.00692 -0.00044 0.05336
S4 -0.00933 0.00852 0.06948
S5 -0.06695 0.01281 -0.16893
S6 0.15899 -0.07432 0.06174
S7 0.10327 -0.07942 0.04433
S8 -0.02822 0.00523 0.07127
S9 0.03878 -0.02337 -0.09596
S10 -0.21469 -0.03710 0.16838
S11 0.04754 0.00708 -0.01028
S12 0.17893 0.03550 -0.22749
S13 0.12669 0.01907 -0.07528
S14 -0.13931 -0.02156 0.13674
S15 0.03555 0.02151 0.03935
S16 -0.06447 0.01944 -0.05453
S17 0.13569 0.07892 0.01725
S18 -0.02649 0.00012 -0.04165
S19 -0.14458 0.00850 0.17681
S20 -0.04432 0.03907 -0.14709
S21 0.13577 -0.01075 -0.15800
S22 0.09197 0.14648 0.01639
S23 0.05834 -0.03654 0.07868
S24 0.11137 0.05999 -0.09913
Ca1 -0.00640 -0.00440 -0.02905
Ca2 -0.01451 -0.00476 -0.04042
Se1 -0.05418 -0.04896 0.14994
Se2 -0.07203 0.02839 -0.11790
Se3 -0.12472 -0.03198 0.12407
Se4 -0.07017 -0.03065 -0.10851
Se5 0.08563 0.02839 -0.05113
Se6 0.11999 -0.04093 0.04857
Se7 -0.06467 0.02936 0.08761
Se8 -0.00016 -0.07795 -0.00408
Hf1 -0.08987 0.00046 -0.07764
Hf2 -0.01534 0.01862 0.05194
Hf3 -0.03187 0.04397 0.05273

strain xz -2%
stress 0.2125 0.0542 0.0047 0.0448 -0.7737 0.0382
ε∞ 5.722388 5.929567 5.833263 0.133264 -0.605858 0.064118
S1 0.03405 0.04154 -0.19352
S2 0.09046 0.03338 0.13245
S3 0.00642 -0.00118 -0.05353
S4 0.00966 -0.00926 -0.07637
S5 0.07377 -0.02218 0.18303
S6 -0.16488 0.08357 -0.08111
S7 -0.10803 0.08702 -0.04416
S8 0.02707 -0.00736 -0.06513
S9 -0.04349 0.02284 0.09583
S10 0.18963 0.03508 -0.15225
S11 -0.04702 -0.00822 0.01124
S12 -0.15716 -0.03645 0.22059
S13 -0.12410 -0.01446 0.06930
S14 0.12902 0.01523 -0.12949
S15 -0.03201 -0.02295 -0.04092
S16 0.06683 -0.01824 0.05709
S17 -0.13756 -0.08326 -0.02435
S18 0.02622 -0.00194 0.04532
S19 0.12140 -0.01053 -0.16376
S20 0.04558 -0.03438 0.14851
S21 -0.11802 0.01097 0.14332
S22 -0.09275 -0.13937 -0.01595
S23 -0.05796 0.04023 -0.08173
S24 -0.09354 -0.05936 0.08394
Ca1 0.00690 0.00453 0.03067
Ca2 0.01691 0.00649 0.04355
Se1 0.05184 0.04589 -0.14100
Se2 0.08127 -0.03709 0.12781
Se3 0.10969 0.03251 -0.11187
Se4 0.07572 0.03783 0.11521
Se5 -0.08666 -0.02707 0.04425
Se6 -0.12477 0.04854 -0.06305
Se7 0.06548 -0.03115 -0.08209
Se8 0.00138 0.07394 0.00369
Hf1 0.10569 0.00604 0.08151
Hf2 0.01753 -0.01567 -0.06225
Hf3 0.03544 -0.04548 -0.05480

strain xy +2%
stress 0.1101 -0.1257 -0.0290 -0.0659 -0.0365 0.8990
ε∞ 5.682394 5.940615 5.822423 0.131933 -0.585268 0.088175
S1 0.23227 0.15647 -0.04075
S2 -0.20977 -0.14862 -0.00728
S3 -0.14035 0.01621 -0.01286
S4 -0.14081 0.07967 0.01842
S5 0.12565 -0.18091 0.04147
S6 0.00554 0.07224 -0.07051
S7 0.02885 0.04761 -0.09529
S8 -0.26700 0.18100 -0.00165
S9 0.00182 -0.09522 -0.01722
S10 0.06148 0.05663 -0.02044
S11 0.01170 0.03419 0.00789
S12 0.09072 -0.13873 0.00503
S13 -0.00737 0.03917 0.05726
S14 0.01130 0.15990 0.00715
S15 0.14824 0.12751 0.01971
S16 -0.17565 -0.12661 0.01895
S17 -0.09884 -0.07462 0.10519
S18 0.04807 -0.07752 -0.04540
S19 0.01033 0.03530 0.00031
S20 0.13719 -0.28339 0.03467
S21 -0.03524 -0.04172 -0.00778
S22 -0.27143 -0.01827 0.14494
S23 0.01400 -0.02667 -0.01481
S24 -0.10840 0.01229 0.06966
Ca1 -0.02161 0.00576 -0.00667
Ca2 0.04297 -0.03565 -0.00773
Se1 -0.05901 0.13346 -0.04212
Se2 0.08587 -0.05400 0.03675
Se3 0.08830 -0.05468 -0.04001
Se4 0.02488 -0.18751 -0.04772
Se5 0.08881 0.10297 0.03223
Se6 -0.13581 -0.06244 -0.05824
Se7 0.12897 0.18542 0.00615
Se8 0.18820 0.03713 -0.08007
Hf1 -0.03405 0.00436 -0.02485
Hf2 0.13383 0.01166 0.01433
Hf3 -0.00365 0.10761 0.02129

strain xy -2%
stress -0.1798 0.0591 0.0102 0.0671 0.0443 -0.9024
ε∞ 5.697374 5.919984 5.843865 0.121292 -0.603081 0.039925
S1 -0.24525 -0.16807 0.04563
S2 0.23050 0.15741 0.00679
S3 0.12668 -0.00777 0.01239
S4 0.14242 -0.07783 -0.01904
S5 -0.11295 0.17100 -0.04385
S6 -0.00705 -0.07553 0.06809
S7 -0.03471 -0.04542 0.09087
S8 0.25268 -0.15487 0.00044
S9 0.00599 0.10953 0.01574
S10 -0.06161 -0.06021 0.02353
S11 -0.00428 -0.03117 -0.00698
S12 -0.08843 0.13636 -0.00803
S13 0.01071 -0.03533 -0.06362
S14 -0.01650 -0.16335 -0.00056
S15 -0.16222 -0.13943 -0.01763
S16 0.18626 0.14830 -0.02239
S17 0.10726 0.08138 -0.11313
S18 -0.05007 0.07494 0.04708
S19 -0.00844 -0.03434 0.00043
S20 -0.11479 0.26500 -0.03465
S21 0.03089 0.03758 0.00870
S22 0.27827 0.04128 -0.14541
S23 -0.01135 0.02299 0.01329
S24 0.10727 -0.01066 -0.06865
Ca1 0.02557 -0.00206 0.00344
Ca2 -0.04722 0.02653 0.00716
Se1 0.05040 -0.12045 0.04268
Se2 -0.08162 0.05035 -0.03608
Se3 -0.08763 0.05141 0.04041
Se4 -0.01462 0.18032 0.05318
Se5 -0.10319 -0.10995 -0.03578
Se6 0.15237 0.06966 0.05266
Se7 -0.15046 -0.19171 -0.00376
Se8 -0.19791 -0.05497 0.07854
Hf1 0.02243 -0.01255 0.02815
Hf2 -0.12517 -0.02034 -0.01004
Hf3 -0.00425 -0.10804 -0.00962
```

For the strain xx, ε∞ xx has the slope (5.658943 − 5.713338)/0.02 = -2.7198. The slope of the inverse is −ε∞⁻¹ (slope) ε∞⁻¹. Here and for the indices, ε∞ is the unstrained one of the permittivity's run, from a mesh of 3×3×2, whose xx, yy, zz, yz, xz and xy are 5.6765, 5.9166, 5.8218, 0.1260, -0.5912, 0.0628. With the light's pairs xx, yy, zz, yz, xz and xy as rows and the strains as columns, and averaged over the symmetry, p with the atoms held is:

```
 0.088   0.099   0.062  -0.024   0.048   0.010
 0.115   0.019   0.072  -0.001   0.000  -0.013
 0.134   0.112  -0.012  -0.014  -0.009   0.014
-0.009  -0.002  -0.018  -0.032   0.010  -0.011
 0.022   0.024   0.002   0.016  -0.014  -0.010
-0.012   0.008  -0.013   0.003   0.002  -0.037
```

The strain's forces shift the atoms by the inverse of the force constants times those forces, and the Raman tensors turn the shifts into a further change of ε∞, 4π/V times their product. That adds:

```
 0.270   0.193   0.288   0.016  -0.049  -0.002
 0.133   0.277   0.170   0.013  -0.017  -0.021
 0.182   0.151   0.368   0.000  -0.009   0.010
-0.007   0.011  -0.002   0.066  -0.011   0.015
 0.014  -0.029  -0.010  -0.005   0.101  -0.014
-0.005  -0.038   0.004  -0.006  -0.018   0.069
```

So the whole tensor is:

```
 0.357   0.292   0.350  -0.008  -0.001   0.008
 0.249   0.296   0.242   0.012  -0.017  -0.035
 0.315   0.264   0.356  -0.014  -0.018   0.024
-0.016   0.009  -0.020   0.033  -0.001   0.003
 0.036  -0.004  -0.008   0.010   0.088  -0.024
-0.017  -0.030  -0.009  -0.003  -0.016   0.032
```

The strain xx was repeated from a mesh of 5×5×3, which returned these values of ε∞ for its two senses:

```
5.659135 5.886660 5.786582 0.127556 -0.593046 0.066129
5.713294 5.966894 5.874189 0.126072 -0.593672 0.059831
```

Its largest entry is p₁₁ = 0.357. The tests of the frequencies move the ions' part by up to 0.0002, and the Raman tensors' error by up to 0.0046. That repeat moves its column by up to 0.0006. In quadrature, and rounded up, that is ±0.005. The cutoff and the size of the strains weren't tested.

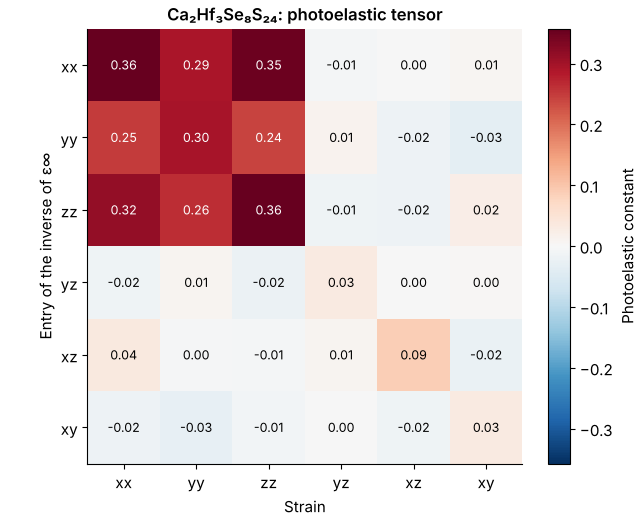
The photoelastic constants of polymorph S2 of Ca2Hf3Se8S24, with the atoms free: the change of each entry of the inverse of ε∞ for each strain.

The same stresses and forces give the elastic constants in GPa, with the atoms free:

```
28.8   8.5  10.6  -1.2   0.3   1.5
 8.5  32.1   8.5   0.9   0.9   0.3
10.6   8.5  33.4  -2.2  -2.3  -2.4
-1.2   0.9  -2.2   9.3  -1.9  -0.2
 0.3   0.9  -2.3  -1.9   8.8  -2.1
 1.5   0.3  -2.4  -0.2  -2.1   8.9
```

Their inverse gives the strains for a pressure of 1 GPa as -2.2102, -2.0031, -1.8589, -0.6094, -0.3734, -0.1632%. Through p, ε∞ then changes by 0.65096, 0.55487 and 0.63665 along x, y and z, and over 2n that is 0.13661, 0.11406 and 0.13193 in the index for each GPa.

Sound bends light in proportion to n⁶p²/ρv³. The density ρ is 3605 kg/m³, and the speed v of a compression along each axis, taken as √(C/ρ) with that axis's own constant, is 2827, 2985 and 3044 m/s. With the light's polarisation as rows and the sound's direction as columns, the figures in 10⁻¹⁵ s³/kg are:

```
286.93  162.40  220.46
157.21  189.01  119.68
240.72  143.21  246.50
```

That leaves out the coupling to shear waves along an axis of low symmetry.

The error bars are numerical, and rounded up. They leave out the functional's own error, which is usually the larger, and all effects of temperature.

These are this log's own runs. The modes and the unstrained crystal's tensors are from those of the earlier logs, whose wall times name their builds.

```
Our DFT code, r²SCAN+rVV10, the stress and forces of a strained cell: 37 atoms (P1 at rest), 4×4×3 k-points, 500 eV, 27 s (median of 12 runs) on one NVIDIA H100 GPU
Our DFT code, r²SCAN, ε∞ of a strained cell: 37 atoms (P1 at rest), 3×3×2 k-points, 500 eV, 5.5 min (median of 12 runs) on one NVIDIA H100 GPU; the unmoved cell's ε∞ took 10 s, but in a newer build
Our DFT code, r²SCAN, ε∞ of a strained cell, from a finer mesh: 37 atoms (P1 at rest), 5×5×3 k-points, 500 eV, 9.7 min (median of 2 runs) on one NVIDIA H100 GPU
```
